# The orderings of Hg2Ge3Ru3Pb4F44 on framework F4

The nominal charges in Hg2Ge3Ru3Pb4F44 are Hg +2, Ge +4, Ru +4, Pb +4 and F -1. This lists ways in which its elements can be arranged on one framework, each relaxed, atoms and cell together. These energies come from a learned interatomic potential, not from DFT, and are for static structures at zero pressure.

Framework F4 was taken from state S3705. In its cell of 56 atoms, Ge, Ru and Pb share sites, which gives 4200 arrangements. With the shared sites taken as alike it has space group P1, and 1 symmetry operations map the cell on itself. 706 distinct ones were relaxed. A lattice cluster expansion proposed most of them, by importance sampling, but every energy is the potential's own. In 407 the atoms left the framework as they relaxed.

The mean cell, in Å and degrees: a 6.543, b 9.137, c 15.849, α 100.1, β 88.4, γ 86.0
Its other atoms, in fractional coordinates:
Hg 0.719 0.493 0.597
Hg 0.151 0.816 0.005
F 0.283 0.233 0.742
F 0.560 0.227 0.862
F 0.511 0.061 0.616
F 0.993 0.462 0.728
F 0.321 0.579 0.186
F 0.017 0.998 0.380
F 0.192 0.287 0.275
F 0.012 0.628 0.306
F 0.736 0.660 0.189
F 0.051 0.743 0.484
F 0.144 0.740 0.768
F 0.733 0.940 0.232
F 0.966 0.258 0.852
F 0.449 0.856 0.115
F 0.721 0.484 0.893
F 0.883 0.952 0.939
F 0.357 0.240 0.423
F 0.926 0.384 0.522
F 0.039 0.620 0.076
F 0.471 0.588 0.676
F 0.116 0.809 0.205
F 0.312 0.953 0.485
F 0.489 0.778 0.331
F 0.802 0.037 0.742
F 0.254 0.354 0.958
F 0.517 0.661 0.491
F 0.362 0.487 0.836
F 0.380 0.819 0.898
F 0.979 0.418 0.171
F 0.969 0.074 0.578
F 0.304 0.832 0.627
F 0.500 0.454 0.340
F 0.433 0.606 0.002
F 0.423 0.977 0.774
F 0.350 0.028 0.276
F 0.701 0.730 0.787
F 0.598 0.221 0.208
F 0.002 0.014 0.092
F 0.723 0.197 0.345
F 0.645 0.310 0.701
F 0.630 0.346 0.022
F 0.025 0.610 0.903
F 0.727 0.805 0.613
F 0.709 0.924 0.472
The shared sites:
1 0.506 0.418 0.944
2 0.559 0.143 0.736
3 0.010 0.938 0.483
4 0.511 0.853 0.547
5 0.029 0.612 0.192
6 0.450 0.265 0.321
7 0.421 0.754 0.775
8 0.922 0.133 0.220
9 0.492 0.820 0.225
10 0.052 0.428 0.834

Each line gives the elements on the shared sites in that order, the space group before relaxing if it isn't P1, the number of arrangements that symmetry makes the same as this one, the relaxed volume in Å³/atom, and the energy in meV per atom above the lowest state of Hg2Ge3Ru3Pb4F44 that the search found. These are the 100 lowest of the 706, in no order.

Pb Pb Ge Ge Ru Ru Pb Pb Ge Ru, ×1, 16.47, +71.7, left the framework
Ru Pb Ge Pb Ru Ru Pb Pb Ge Ge, ×1, 16.10, +74.4, left the framework
Ru Ge Ru Pb Ru Ge Pb Ge Pb Pb, ×1, 15.38, +89.7, left the framework
Pb Ru Pb Ge Ru Ru Pb Pb Ge Ge, ×1, 16.78, +77.4, left the framework
Ru Ru Ge Pb Pb Pb Ru Ge Ge Pb, ×1, 15.29, +89.1, left the framework
Ru Ge Pb Ge Ru Ru Pb Pb Ge Pb, ×1, 15.47, +56.4, left the framework
Ru Ge Pb Pb Ru Ru Ge Pb Ge Pb, ×1, 16.75, +75.1, left the framework
Ge Ge Ge Ru Ru Ru Pb Pb Pb Pb, ×1, 16.14, +92.4
Ru Pb Ge Ru Pb Ru Ge Pb Pb Ge, ×1, 16.68, +72.5, left the framework
Pb Ge Pb Ru Ru Ru Ge Pb Pb Ge, ×1, 17.96, +92.6, left the framework
Pb Ru Pb Ru Ge Ru Ge Pb Ge Pb, ×1, 15.84, +91.6, left the framework
Ru Pb Pb Ru Ge Ru Ge Pb Pb Ge, ×1, 16.81, +75.4, left the framework
Ru Pb Pb Ru Ge Pb Ge Pb Ge Ru, ×1, 16.16, +95.9, left the framework
Ru Pb Pb Pb Ge Ru Ge Pb Ru Ge, ×1, 16.90, +86.6, left the framework
Ge Ru Pb Ru Pb Pb Ge Ge Ru Pb, ×1, 15.40, +71.8, left the framework
Ge Ge Ru Pb Ru Ru Pb Pb Pb Ge, ×1, 15.09, +94.4
Ru Ge Ru Pb Ru Ge Pb Pb Ge Pb, ×1, 15.70, +95.3
Ge Pb Ge Ge Pb Ru Ru Ru Pb Pb, ×1, 15.72, +96.2
Pb Pb Pb Ru Ru Ru Ge Pb Ge Ge, ×1, 16.90, +83.1, left the framework
Ru Ru Ge Ge Ru Pb Pb Ge Pb Pb, ×1, 15.63, +91.0, left the framework
Ge Pb Pb Ge Ru Ru Pb Pb Ge Ru, ×1, 15.77, +68.6, left the framework
Ge Ru Pb Ge Pb Ge Pb Ru Ru Pb, ×1, 15.36, +87.7, left the framework
Ru Pb Pb Ge Ru Ru Ge Pb Pb Ge, ×1, 16.76, +67.1, left the framework
Ru Pb Ge Ge Pb Ru Ge Pb Ru Pb, ×1, 16.63, +93.8, left the framework
Ru Pb Pb Ge Pb Ru Ru Pb Ge Ge, ×1, 15.43, +71.9, left the framework
Pb Pb Ge Ru Ru Ru Ge Pb Pb Ge, ×1, 17.42, +83.0
Ru Pb Ge Pb Ru Ru Ge Pb Ge Pb, ×1, 16.55, +74.6, left the framework
Ru Ge Ge Pb Ru Ru Ge Pb Pb Pb, ×1, 16.17, +74.8, left the framework
Pb Ge Pb Pb Ru Ru Ge Pb Ge Ru, ×1, 17.19, +78.6, left the framework
Ge Ge Pb Ru Ru Ru Pb Pb Ge Pb, ×1, 15.92, +92.9, left the framework
Ru Pb Pb Ru Pb Ru Ge Pb Ge Ge, ×1, 16.44, +81.5, left the framework
Pb Ru Ge Ru Ge Ru Ge Pb Pb Pb, ×1, 16.55, +95.8
Ru Ge Ge Ru Pb Ge Pb Pb Ru Pb, ×1, 15.45, +94.6
Ru Pb Pb Pb Ge Ru Ge Pb Ge Ru, ×1, 16.46, +81.4, left the framework
Ru Ru Pb Pb Pb Ru Ge Pb Ge Ge, ×1, 15.76, +84.7, left the framework
Ru Ru Pb Ru Pb Ge Ge Pb Pb Ge, ×1, 17.38, +91.8, left the framework
Ru Pb Pb Pb Ru Ge Ru Pb Ge Ge, ×1, 16.13, +83.7, left the framework
Ge Ge Pb Pb Ru Ru Ge Pb Pb Ru, ×1, 16.37, +80.5
Ru Ge Pb Pb Ru Ru Pb Pb Ge Ge, ×1, 16.01, +73.4, left the framework
Ru Ge Ge Ge Ru Ru Pb Pb Pb Pb, ×1, 15.27, +95.3
Pb Ge Pb Ge Ru Ru Pb Pb Ge Ru, ×1, 15.53, +68.0, left the framework
Pb Ru Ge Ge Ge Ru Pb Pb Ru Pb, ×1, 15.76, +95.1, left the framework
Ru Pb Ge Ge Ru Ru Pb Pb Ge Pb, ×1, 15.49, +62.3, left the framework
Ru Ge Pb Ru Ge Ru Pb Pb Ge Pb, ×1, 15.89, +96.5
Ru Ge Ge Ru Pb Ge Pb Ru Pb Pb, ×1, 14.78, +83.6, left the framework
Pb Ge Ru Ge Ru Ru Pb Pb Ge Pb, ×1, 15.36, +71.5, left the framework
Pb Ru Ge Ge Ru Ru Pb Pb Pb Ge, ×1, 15.99, +94.4
Ru Ge Pb Ge Ru Ru Ge Pb Pb Pb, ×1, 16.62, +75.0, left the framework
Ru Pb Ge Ru Ge Ru Ge Pb Pb Pb, ×1, 16.25, +87.2
Ge Ge Ge Ru Pb Ru Pb Pb Ru Pb, ×1, 15.42, +96.6
Pb Pb Ge Ge Ru Ru Ru Pb Ge Pb, ×1, 16.13, +84.2
Ge Ge Pb Ru Ru Ru Pb Pb Pb Ge, ×1, 15.88, +96.4
Ge Pb Ru Pb Pb Ge Pb Ru Ru Ge, ×1, 15.01, +93.3, left the framework
Ge Ru Ge Ru Pb Ge Pb Ru Pb Pb, ×1, 16.65, +92.5, left the framework
Ru Ge Ge Ru Ru Pb Pb Ge Pb Pb, ×1, 15.51, +89.8, left the framework
Ru Pb Ge Pb Ru Ru Ge Pb Pb Ge, ×1, 16.99, +70.1, left the framework
Pb Ru Pb Ge Ru Ru Ge Pb Pb Ge, ×1, 17.38, +89.0, left the framework
Pb Ru Pb Ge Ge Ru Ge Pb Ru Pb, ×1, 15.29, +96.4, left the framework
Ru Pb Pb Ge Ru Ru Ge Pb Ge Pb, ×1, 16.50, +73.7
Ge Pb Ge Ru Pb Ge Pb Ru Ru Pb, ×1, 16.30, +91.2, left the framework
Ru Ge Pb Ge Pb Ru Ge Pb Pb Ru, ×1, 16.62, +96.3, left the framework
Ru Pb Ge Pb Pb Ru Ru Pb Ge Ge, ×1, 16.12, +83.4, left the framework
Ru Pb Ru Ru Pb Pb Ge Pb Ge Ge, ×1, 16.49, +89.7, left the framework
Ru Ru Pb Pb Ru Pb Ge Pb Ge Ge, ×1, 16.07, +86.4, left the framework
Ge Ru Ge Ru Pb Ge Pb Pb Ru Pb, ×1, 16.10, +95.5
Pb Ru Ge Ge Ru Ru Pb Pb Ge Pb, ×1, 15.90, +70.6
Ru Pb Ge Ge Ru Ru Pb Pb Pb Ge, ×1, 17.45, +74.8, left the framework
Ru Pb Pb Ru Ge Ru Pb Pb Ge Ge, ×1, 16.21, +85.8, left the framework
Ru Ge Pb Ru Pb Pb Ru Ge Pb Ge, ×1, 16.79, +94.6, left the framework
Ru Ru Pb Ru Ge Pb Ge Ge Pb Pb, ×1, 16.38, +91.1, left the framework
Pb Ge Ge Pb Ru Ru Pb Pb Ge Ru, ×1, 16.46, +75.0, left the framework
Ru Ge Pb Ge Ru Ru Pb Pb Pb Ge, ×1, 16.90, +68.0, left the framework
Ru Ru Pb Ge Ge Ru Pb Pb Ge Pb, ×1, 15.81, +95.5
Pb Ge Pb Ge Ge Pb Ru Ru Pb Ru, ×1, 14.91, +96.0, left the framework
Pb Ge Ge Ru Ge Ru Pb Pb Ru Pb, ×1, 15.45, +95.3
Pb Ru Ge Ge Ge Ru Pb Pb Pb Ru, ×1, 16.69, +89.6
Ru Ge Ge Pb Ru Ru Pb Pb Ge Pb, ×1, 15.74, +65.8, left the framework
Ge Ge Ge Ru Pb Pb Pb Ru Ru Pb, ×1, 16.47, +85.2, left the framework
Pb Ge Ge Ru Ru Ru Pb Pb Pb Ge, ×1, 15.99, +90.7, left the framework
Pb Ru Ge Ru Ge Ru Pb Pb Ge Pb, ×1, 15.68, +95.8
Ge Pb Pb Ge Ru Ru Ru Pb Ge Pb, ×1, 16.23, +71.2
Ru Ru Pb Pb Ru Ge Ge Pb Pb Ge, ×1, 16.34, +80.1, left the framework
Ru Ge Ru Pb Ru Pb Ge Ge Pb Pb, ×1, 15.78, +89.6, left the framework
Ru Pb Pb Ge Ru Ru Pb Pb Ge Ge, ×1, 16.09, +77.2, left the framework
Ru Pb Pb Ru Ru Ge Ge Pb Pb Ge, ×1, 16.82, +84.2, left the framework
Ru Pb Pb Pb Ru Ru Ge Pb Ge Ge, ×1, 17.02, +89.7, left the framework
Ru Pb Ge Pb Ge Ru Ru Pb Pb Ge, ×1, 17.54, +82.4
Ge Ru Pb Ge Ru Ru Pb Pb Ge Pb, ×1, 15.51, +95.1
Pb Ge Pb Ge Ru Ru Ru Pb Ge Pb, ×1, 15.43, +73.7, left the framework
Ru Pb Pb Ge Pb Ru Ge Pb Ru Ge, ×1, 16.48, +78.2, left the framework
Ge Ge Pb Ge Ru Ru Pb Pb Ru Pb, ×1, 14.93, +90.4, left the framework
Pb Pb Pb Ge Ru Ru Ge Pb Ge Ru, ×1, 17.23, +76.6, left the framework
Pb Ru Ge Pb Ge Ru Ru Pb Ge Pb, ×1, 15.66, +82.5, left the framework
Ru Pb Pb Ge Ru Pb Pb Ge Ge Ru, ×1, 16.65, +95.3, left the framework
Ge Ge Pb Ru Pb Ge Pb Ru Ru Pb, ×1, 15.53, +89.5, left the framework
Ru Ge Pb Ru Pb Ge Pb Pb Ru Ge, ×1, 16.99, +84.7, left the framework
Pb Ru Pb Ru Ge Ru Ge Pb Pb Ge, ×1, 17.24, +93.2
Ru Ru Pb Ge Pb Ru Ge Pb Pb Ge, ×1, 16.41, +77.1, left the framework
Ge Ge Pb Pb Ru Ru Pb Pb Ge Ru, ×1, 15.74, +65.4, left the framework
Ru Ge Pb Pb Ru Ru Ge Pb Pb Ge, ×1, 17.07, +62.1, left the framework

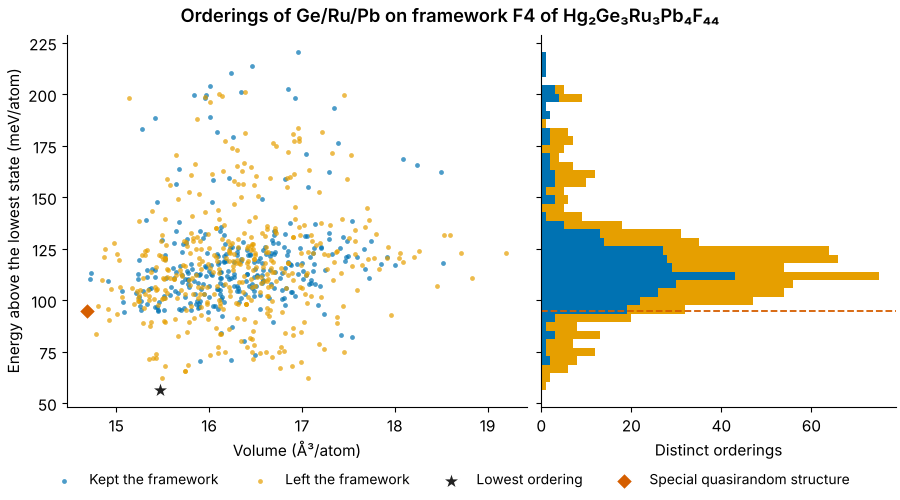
A sample of 706 orderings of Ge/Ru/Pb in the 56-atom cell of framework F4, weighted towards low energies, lies from +56.4 to +220.8 meV/atom once relaxed. The special quasirandom structure lies at +95.0. In 407 the atoms left the framework.
